# Inelastic neutron scattering: Y3Ga5B8O24, polymorph F1

The nominal charges in Y3Ga5B8O24 are Y +3, Ga +3, B +3 and O -2.

The phonons here are calculated in the learned interatomic potential that was used for the structure search.

A neutron that creates a phonon loses that phonon's energy, so the scattering at each momentum transfer Q maps the spectrum. For one mode of angular frequency ω and eigenvector e, the strength is |Σ b·exp(−Q·U·Q/2)·(Q·e)/√m|²·(n + 1)·ħ/(2ω). Σ runs over the primitive cell's N atoms, b is the natural element's coherent scattering length in pymatgen's table, U the atom's mean square displacement, m its mass and n the mode's occupation. The dynamical matrix is taken at Q with the atoms' positions in its phases, so e already holds the phase factor through which the atoms interfere. S(Q, E) is the sum of the strengths in an energy bin, averaged over the directions of Q, and divided by N and by the bin's width. Modes under 0.1 THz are left out.

Polymorph F1's values are those of ordering F1-1 (P-1, 40 atoms) alone. It stands for 100% of the weight at 300 K, which is its own and that of any other orderings that weren't calculated and are assigned to it. It is periodic, so disorder among the sites isn't included.

## Polymorph F1

The phonons are the learned potential's, from a supercell of 3400 atoms. In each of 40 shells of Q, 0.25 1/Å thick, 100 vectors were drawn at random. The table gives S(Q, E) in thousandths of fm² per meV and atom, averaged over ranges of Q in 1/Å. Empty rows are skipped. Below the optical modes the scattering comes from few of the vectors, and is the least sure. Warming fills the low modes, but its thermal factor also weakens every one-phonon line, so the warm spectrum can lie under the cold one at high energies.

| Energy (meV) | 20 K, Q 0 to 2 | 20 K, Q 2 to 4 | 20 K, Q 4 to 6 | 20 K, Q 6 to 8 | 20 K, Q 8 to 10 | 300 K, Q 2 to 10 |
| --- | --- | --- | --- | --- | --- | --- |
| 0.0 to 2.6 | 0.0 | 0.2 | 0.2 | 2.6 | 5.4 | 16.8 |
| 2.6 to 5.2 | 0.0 | 1.5 | 2.6 | 15.8 | 9.5 | 39.3 |
| 5.2 to 7.8 | 0.1 | 3.5 | 12.3 | 11.3 | 15.1 | 40.7 |
| 7.8 to 10.4 | 0.2 | 6.0 | 14.8 | 31.7 | 50.0 | 71.0 |
| 10.4 to 13.0 | 0.6 | 16.1 | 42.3 | 69.8 | 107.9 | 136.8 |
| 13.0 to 15.6 | 0.8 | 13.0 | 33.7 | 67.1 | 107.7 | 109.2 |
| 15.6 to 18.2 | 0.7 | 13.4 | 36.2 | 70.3 | 104.6 | 98.4 |
| 18.2 to 20.8 | 1.0 | 13.4 | 38.6 | 71.2 | 108.1 | 92.5 |
| 20.8 to 23.4 | 1.0 | 10.1 | 30.2 | 54.7 | 78.8 | 64.2 |
| 23.4 to 26.0 | 1.2 | 11.3 | 30.4 | 53.6 | 85.7 | 61.5 |
| 26.0 to 28.6 | 1.7 | 15.5 | 42.8 | 77.5 | 120.8 | 82.3 |
| 28.6 to 31.2 | 1.6 | 13.6 | 33.1 | 64.3 | 95.7 | 63.5 |
| 31.2 to 33.8 | 1.4 | 9.7 | 28.9 | 52.8 | 80.0 | 50.4 |
| 33.8 to 36.4 | 2.2 | 14.2 | 43.9 | 74.6 | 117.4 | 70.9 |
| 36.4 to 39.0 | 2.7 | 14.6 | 40.2 | 71.5 | 105.5 | 63.9 |
| 39.0 to 41.6 | 2.4 | 10.8 | 30.4 | 51.2 | 88.1 | 48.6 |
| 41.6 to 44.2 | 1.9 | 9.7 | 26.9 | 46.2 | 71.5 | 41.1 |
| 44.2 to 46.8 | 0.8 | 6.3 | 18.5 | 29.6 | 46.8 | 26.4 |
| 46.8 to 49.4 | 1.8 | 10.3 | 31.5 | 56.3 | 88.8 | 47.3 |
| 49.4 to 52.0 | 1.4 | 8.2 | 24.2 | 40.9 | 68.8 | 35.5 |
| 52.0 to 54.6 | 1.7 | 7.9 | 25.5 | 39.6 | 65.5 | 34.2 |
| 54.6 to 57.2 | 1.5 | 6.4 | 21.9 | 32.1 | 55.0 | 28.2 |
| 57.2 to 59.8 | 1.2 | 4.5 | 12.9 | 21.3 | 40.3 | 19.1 |
| 59.8 to 62.4 | 0.8 | 2.5 | 7.2 | 12.3 | 21.5 | 10.4 |
| 62.4 to 65.0 | 0.1 | 0.1 | 0.5 | 0.9 | 1.0 | 0.6 |
| 75.4 to 78.0 | 0.2 | 1.8 | 7.4 | 11.1 | 16.3 | 8.5 |
| 78.0 to 80.6 | 0.7 | 5.2 | 20.0 | 29.3 | 45.3 | 22.8 |
| 80.6 to 83.2 | 1.0 | 4.6 | 18.3 | 29.4 | 44.5 | 21.9 |
| 83.2 to 85.8 | 1.5 | 5.4 | 22.3 | 35.1 | 52.6 | 26.1 |
| 85.8 to 88.4 | 0.4 | 1.8 | 7.3 | 11.2 | 16.7 | 8.4 |
| 88.4 to 91.0 | 0.0 | 0.0 | 0.0 | 0.0 | 0.0 | 0.0 |
| 91.0 to 93.6 | 0.1 | 4.5 | 12.6 | 22.6 | 34.0 | 16.7 |
| 93.6 to 96.2 | 0.2 | 6.0 | 17.9 | 31.9 | 47.0 | 23.0 |
| 96.2 to 98.8 | 0.1 | 1.0 | 2.4 | 4.4 | 7.0 | 3.3 |
| 98.8 to 101.4 | 0.0 | 0.1 | 0.7 | 1.1 | 1.7 | 0.8 |
| 101.4 to 104.0 | 0.0 | 0.0 | 0.0 | 0.0 | 0.0 | 0.0 |
| 114.4 to 117.0 | 0.6 | 1.8 | 5.9 | 11.2 | 15.2 | 7.6 |
| 117.0 to 119.6 | 1.3 | 3.5 | 11.9 | 22.1 | 28.3 | 14.5 |
| 119.6 to 122.2 | 0.6 | 1.7 | 5.9 | 10.8 | 13.9 | 7.1 |
| 150.8 to 153.4 | 0.2 | 1.7 | 2.5 | 6.4 | 8.4 | 4.3 |
| 153.4 to 156.0 | 0.2 | 2.3 | 3.1 | 8.2 | 11.2 | 5.6 |
| 156.0 to 158.6 | 0.4 | 4.2 | 5.5 | 13.2 | 18.7 | 9.3 |
| 158.6 to 161.2 | 0.4 | 4.4 | 5.5 | 14.7 | 20.5 | 10.1 |
| 161.2 to 163.8 | 0.2 | 3.4 | 4.0 | 10.9 | 16.0 | 7.7 |
| 163.8 to 166.4 | 0.2 | 2.3 | 2.7 | 6.5 | 9.5 | 4.7 |
| 166.4 to 169.0 | 0.1 | 1.1 | 1.4 | 4.0 | 5.7 | 2.7 |
| 169.0 to 171.6 | 0.1 | 2.3 | 2.2 | 6.4 | 9.5 | 4.6 |
| 171.6 to 174.2 | 0.0 | 1.1 | 1.3 | 3.7 | 5.3 | 2.5 |
| 174.2 to 176.8 | 0.0 | 0.3 | 0.4 | 0.9 | 1.7 | 0.7 |
| 176.8 to 179.4 | 0.0 | 0.0 | 0.1 | 0.2 | 0.1 | 0.1 |
| 179.4 to 182.0 | 0.0 | 0.0 | 0.0 | 0.0 | 0.0 | 0.0 |

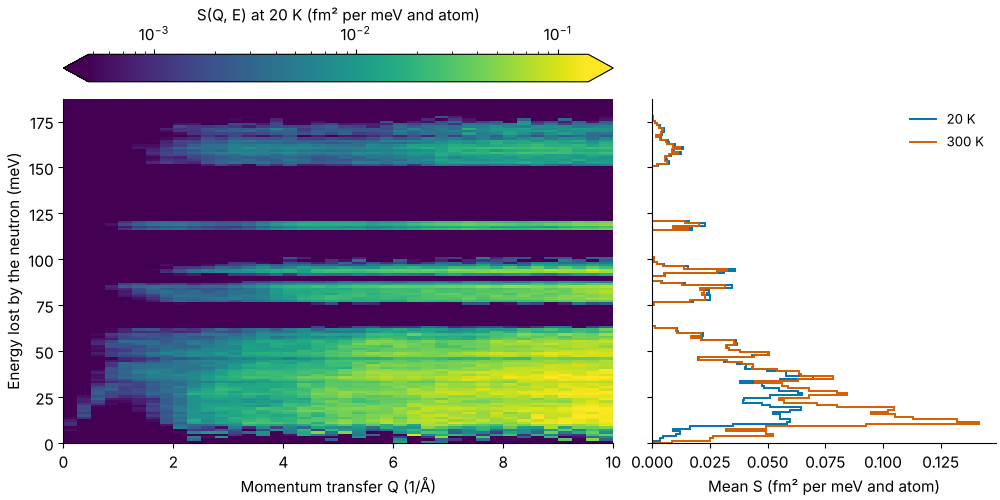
The coherent one-phonon scattering by a powder of F1 at 20 K (left, on a logarithmic scale), and its mean over Q from 2 to 10 1/Å at two temperatures (right). The speckle comes from sampling 100 vectors in each shell of Q.

These are the peaks of the mean spectrum at 20 K. A peak is a bin, 1.30 meV wide, that stands over three combined standard errors above the dip between it and any higher one. The search starts after the first bin that lies wholly above 0.1 THz, and at most the ten highest are listed.

| Energy (meV) | THz | S (fm² per meV and atom) | Standard error of S over ten batches of directions |
| --- | --- | --- | --- |
| 18.9 | 4.56 | 0.0645 | ±0.0021 |
| 26.7 | 6.45 | 0.0651 | ±0.0014 |
| 35.8 | 8.65 | 0.0697 | ±0.0021 |
| 48.8 | 11.79 | 0.0502 | ±0.0009 |
| 59.2 | 14.31 | 0.0220 | ±0.0008 |
| 85.2 | 20.59 | 0.0347 | ±0.0008 |
| 94.3 | 22.80 | 0.0360 | ±0.0007 |
| 116.4 | 28.14 | 0.0170 | ±0.0004 |
| 119.0 | 28.77 | 0.0229 | ±0.0005 |
| 160.6 | 38.83 | 0.0132 | ±0.0003 |

## Limits

The bars cover the sampling alone. Incoherent scattering, absorption, scattering by several phonons and the modes' widths are left out, as is which Q and E an instrument can reach. No separate long-range electric term is added to the phonons, so the splitting of longitudinal from transverse optical modes is missing at Γ and rough near it. Neutrons are strongly absorbed by natural B, and that absorption is left out.
